# Electron–phonon coupling and superconductivity, in another ordering: BaReMo5, polymorph F1

BaReMo5 is treated as an alloy, with no charges.

## Electron–phonon coupling and superconductivity of BaReMo5 in polymorph F1

Structure: F1-345 (Pmm2), 42 atoms, which stands for 33% of the polymorph's weight at 300 K; these results are for that ordering alone

Phonons scatter a metal's electrons between states at the Fermi level, and the strength λ of that scattering sets their extra mass and whether they pair. It is λ = N Σ ⟨|∂H/∂q|²⟩/ω², summed over the modes of a supercell, where N is its density of states for one spin, q is a mode's mass-weighted amplitude, and the mean is over pairs of states at the Fermi level.

The modes are sorted by frequency into groups. A group's modes are displaced together, each by A/ω with a random sign, so that the mean square change ΔH of the Hamiltonian is A² times the group's sum, apart from cross terms that average out over patterns of signs. A is set so that no atom moves by more than 0.04 Å. VASP calculates each arrangement forward and reversed. Its Hamiltonian is rebuilt among the states at rest within 2 eV of the Fermi level, from its levels and the overlaps of the smooth orbitals, and ΔH is half the difference of the two.

Gaussians stand for the Fermi surface, and their width is their standard deviation. S is the weighted sum of |ΔH|² over pairs of different states, and P their weight. Pairs that lie too close in wave vector for the supercell to tell apart have the rest of the weight, n² − P, where n is the mesh's own density of states. They take D, the variance of the states' own shifts. So the mean square is [S + (n² − P) D]/n², or S/P where P exceeds n².

The modes are those of the learned potential PET-MAD. The same runs correct their stiffness: r is DFT's restoring work on a group, −Σ F·u over the atoms' forces and displacements, over the potential's, which is A² for each mode. A group's coupling is then λ = N × mean square/(A² r), and its frequency is the potential's times √r.

### The density of states

The electron density of the primitive cell of 42 atoms was converged on a mesh of 6×6×1, in r²SCAN+rVV10:

```
ENCUT = 500
EDIFF = 4.2e-06
NBANDS = 323
ISMEAR = 0
SIGMA = 0.15
METAGGA = R2SCAN
LUSE_VDW = True
BPARAM = 11.95
CPARAM = 0.0093
ISYM = -1
```

```
       N       E                     dE             d eps       ncg     rms          rms(c)
DAV:   1    -0.143356572510E+04   -0.14336E+04   -0.20628E+02 18800   0.674E+01    0.579E+01
DAV:   2    -0.167789572564E+04   -0.24433E+03   -0.24957E+03 19340   0.775E+01    0.186E+02
DAV:   3    -0.138928058647E+04    0.28862E+03   -0.11703E+03 21195   0.910E+01    0.788E+01
DAV:   4    -0.125738652823E+04    0.13189E+03   -0.30628E+02 20250   0.474E+01    0.485E+01
DAV:   5    -0.127896217512E+04   -0.21576E+02   -0.18457E+02 19910   0.334E+01    0.516E+01
DAV:   6    -0.128209930250E+04   -0.31371E+01   -0.63091E+01 20700   0.174E+01    0.576E+01
DAV:   7    -0.128416638691E+04   -0.20671E+01   -0.17880E+01 20810   0.646E+00    0.592E+01
DAV:   8    -0.128686672351E+04   -0.27003E+01   -0.13038E+01 18690   0.723E+00    0.625E+01
DAV:   9    -0.128872805305E+04   -0.18613E+01   -0.77683E+00 21180   0.476E+00    0.596E+01
DAV:  10    -0.128861472445E+04    0.11333E+00   -0.35813E+00 20270   0.259E+00    0.584E+01
DAV:  11    -0.128603553493E+04    0.25792E+01   -0.26399E+00 19690   0.453E+00    0.559E+01
DAV:  12    -0.128515711273E+04    0.87842E+00   -0.18821E+01 18900   0.115E+01    0.451E+01
DAV:  13    -0.128472177239E+04    0.43534E+00   -0.16937E+01 18920   0.178E+01    0.339E+01
DAV:  14    -0.128756794968E+04   -0.28462E+01   -0.91793E+00 20380   0.834E+00    0.358E+01
DAV:  15    -0.128726445125E+04    0.30350E+00   -0.14035E+00 20680   0.312E+00    0.356E+01
DAV:  16    -0.128820897078E+04   -0.94452E+00   -0.76931E-01 19090   0.225E+00    0.344E+01
DAV:  17    -0.128895660163E+04   -0.74763E+00   -0.62366E-01 20460   0.202E+00    0.359E+01
DAV:  18    -0.128869860212E+04    0.25800E+00   -0.17605E-01 19790   0.123E+00    0.366E+01
DAV:  19    -0.128844406805E+04    0.25453E+00   -0.82615E-02 20200   0.724E-01    0.360E+01
DAV:  20    -0.128890348411E+04   -0.45942E+00   -0.11392E-01 20730   0.874E-01    0.367E+01
DAV:  21    -0.128512174698E+04    0.37817E+01   -0.59805E+00 18440   0.867E+00    0.290E+01
DAV:  22    -0.128493180361E+04    0.18994E+00   -0.79626E+00 21320   0.942E+00    0.325E+01
DAV:  23    -0.128464707996E+04    0.28472E+00   -0.14879E+00 21660   0.431E+00    0.308E+01
DAV:  24    -0.128462916640E+04    0.17914E-01   -0.10443E+00 20460   0.333E+00    0.264E+01
DAV:  25    -0.128412053260E+04    0.50863E+00   -0.39812E-01 20180   0.276E+00    0.222E+01
DAV:  26    -0.128362888762E+04    0.49164E+00   -0.50282E-01 19870   0.208E+00    0.185E+01
DAV:  27    -0.128304534321E+04    0.58354E+00   -0.63693E-01 20460   0.299E+00    0.165E+01
DAV:  28    -0.128300101445E+04    0.44329E-01   -0.15385E-01 20090   0.178E+00    0.153E+01
DAV:  29    -0.128273905747E+04    0.26196E+00   -0.14199E-01 20325   0.112E+00    0.135E+01
DAV:  30    -0.128265896602E+04    0.80091E-01   -0.75558E-02 20470   0.829E-01    0.124E+01
DAV:  31    -0.128261794732E+04    0.41019E-01   -0.38919E-02 19405   0.106E+00    0.111E+01
DAV:  32    -0.128247176181E+04    0.14619E+00   -0.47611E-01 19190   0.319E+00    0.842E+00
DAV:  33    -0.128244249383E+04    0.29268E-01   -0.40261E-01 21045   0.231E+00    0.688E+00
DAV:  34    -0.128242380584E+04    0.18688E-01   -0.57392E-02 21930   0.830E-01    0.682E+00
DAV:  35    -0.128236177111E+04    0.62035E-01   -0.22837E-02 19565   0.564E-01    0.597E+00
DAV:  36    -0.128228214417E+04    0.79627E-01   -0.55742E-02 20340   0.879E-01    0.439E+00
DAV:  37    -0.128224845441E+04    0.33690E-01   -0.38304E-02 21170   0.661E-01    0.413E+00
DAV:  38    -0.128224666817E+04    0.17862E-02   -0.93220E-03 21110   0.409E-01    0.374E+00
DAV:  39    -0.128224316203E+04    0.35061E-02   -0.27425E-03 21410   0.155E-01    0.371E+00
DAV:  40    -0.128223879268E+04    0.43694E-02   -0.82754E-03 18920   0.440E-01    0.327E+00
DAV:  41    -0.128223101081E+04    0.77819E-02   -0.10335E-02 20860   0.371E-01    0.307E+00
DAV:  42    -0.128220653958E+04    0.24471E-01   -0.99746E-03 19970   0.389E-01    0.260E+00
DAV:  43    -0.128219936077E+04    0.71788E-02   -0.55331E-03 21480   0.230E-01    0.240E+00
DAV:  44    -0.128219899369E+04    0.36708E-03   -0.12091E-03 18880   0.113E-01    0.239E+00
DAV:  45    -0.128219959565E+04   -0.60196E-03   -0.19990E-04 16040   0.436E-02    0.239E+00
DAV:  46    -0.128219834378E+04    0.12519E-02   -0.19078E-04 14640   0.471E-02    0.234E+00
DAV:  47    -0.128220065540E+04   -0.23116E-02   -0.23763E-03 19080   0.261E-01    0.213E+00
DAV:  48    -0.128219476516E+04    0.58902E-02   -0.10987E-03 20290   0.169E-01    0.198E+00
DAV:  49    -0.128219482040E+04   -0.55249E-04   -0.30017E-04 18400   0.511E-02    0.197E+00
DAV:  50    -0.128219469727E+04    0.12314E-03   -0.69118E-05 13760   0.307E-02    0.194E+00
DAV:  51    -0.128219150652E+04    0.31907E-02   -0.43832E-04 18060   0.931E-02    0.180E+00
DAV:  52    -0.128217458268E+04    0.16924E-01   -0.59597E-02 18890   0.101E+00    0.944E-01
DAV:  53    -0.128217683862E+04   -0.22559E-02   -0.13628E-02 19040   0.315E-01    0.769E-01
DAV:  54    -0.128217632697E+04    0.51165E-03   -0.20283E-03 20810   0.150E-01    0.650E-01
DAV:  55    -0.128217625368E+04    0.73293E-04   -0.27186E-03 18620   0.276E-01    0.649E-01
DAV:  56    -0.128217636742E+04   -0.11374E-03   -0.15994E-03 20770   0.126E-01    0.659E-01
DAV:  57    -0.128217645136E+04   -0.83940E-04   -0.85018E-04 17895   0.985E-02    0.704E-01
DAV:  58    -0.128217620713E+04    0.24423E-03   -0.24487E-04 18490   0.944E-02    0.677E-01
DAV:  59    -0.128217613405E+04    0.73085E-04   -0.10920E-04 19800   0.327E-02    0.618E-01
DAV:  60    -0.128217596932E+04    0.16472E-03   -0.91822E-05 14030   0.427E-02    0.523E-01
DAV:  61    -0.128217581496E+04    0.15436E-03   -0.26208E-04 20440   0.607E-02    0.415E-01
DAV:  62    -0.128217578868E+04    0.26287E-04   -0.14703E-04 20690   0.461E-02    0.340E-01
DAV:  63    -0.128217574122E+04    0.47454E-04   -0.86907E-05 14370   0.380E-02    0.313E-01
DAV:  64    -0.128217571559E+04    0.25629E-04   -0.22634E-04 19730   0.606E-02    0.295E-01
DAV:  65    -0.128217577810E+04   -0.62510E-04   -0.34384E-04 21480   0.759E-02    0.339E-01
DAV:  66    -0.128217578445E+04   -0.63503E-05   -0.69170E-05 17070   0.308E-02    0.346E-01
DAV:  67    -0.128217573366E+04    0.50794E-04   -0.14721E-04 17260   0.678E-02    0.325E-01
DAV:  68    -0.128217572389E+04    0.97688E-05   -0.52391E-05 17480   0.298E-02    0.340E-01
DAV:  69    -0.128217573459E+04   -0.10701E-04   -0.12743E-05 10040   0.178E-02    0.357E-01
DAV:  70    -0.128217575361E+04   -0.19016E-04   -0.24360E-05 11930   0.196E-02    0.397E-01
DAV:  71    -0.128217576058E+04   -0.69731E-05   -0.93343E-06  9400   0.114E-02    0.408E-01
DAV:  72    -0.128217573898E+04    0.21598E-04   -0.19456E-04 16910   0.799E-02    0.325E-01
DAV:  73    -0.128217572717E+04    0.11808E-04   -0.74737E-05 18380   0.330E-02    0.301E-01
DAV:  74    -0.128217571998E+04    0.71957E-05   -0.19292E-05 11000   0.232E-02    0.260E-01
DAV:  75    -0.128217571154E+04    0.84406E-05   -0.42645E-05 16695   0.212E-02    0.224E-01
DAV:  76    -0.128217569553E+04    0.16012E-04   -0.96248E-06  8400   0.197E-02    0.227E-01
DAV:  77    -0.128217570515E+04   -0.96243E-05   -0.31369E-04 17545   0.856E-02    0.264E-01
DAV:  78    -0.128217573182E+04   -0.26673E-04   -0.10518E-04 19990   0.330E-02    0.324E-01
DAV:  79    -0.128217574500E+04   -0.13175E-04   -0.22396E-05 10660   0.182E-02    0.316E-01
DAV:  80    -0.128217573461E+04    0.10383E-04   -0.67217E-06  8510   0.177E-02    0.305E-01
DAV:  81    -0.128217574912E+04   -0.14503E-04   -0.89785E-06  8700   0.163E-02    0.288E-01
DAV:  82    -0.128217573690E+04    0.12214E-04   -0.75102E-06  7930   0.195E-02    0.255E-01
DAV:  83    -0.128217572276E+04    0.14141E-04   -0.61883E-06  7230   0.146E-02    0.235E-01
DAV:  84    -0.128217571275E+04    0.10009E-04   -0.47064E-06  7290   0.125E-02    0.223E-01
DAV:  85    -0.128217569566E+04    0.17091E-04   -0.22309E-05 11200   0.163E-02    0.203E-01
DAV:  86    -0.128217569321E+04    0.24500E-05   -0.44162E-06  7560   0.113E-02
   1 F= -.12821757E+04 E0= -.12819667E+04  d E =-.417922E+00
 E-fermi :   9.0899
```

With that density and the kinetic-energy density held, the levels were found again on a mesh of 11×11×1, where the electrons fill them to 9.0783 eV. That mesh gives:

| Gaussians' width (eV) | States per eV, spin and cell at the Fermi level |
| --- | --- |
| 0.05 | 18.1935 |
| 0.1 | 17.6299 |
| 0.15 | 17.5062 |
| 0.2 | 17.4263 |
| 0.3 | 17.4272 |

With Gaussians of 0.1 eV, from −1 to +1 eV about the Fermi level in steps of 0.05 eV, it is:

```
12.290 12.524 12.762 12.875 12.777 12.542 12.385 12.453 12.698 12.959 13.080 12.973 12.661 12.323 12.216 12.464 12.993 13.724 14.719 16.059 17.630 19.142 20.325 21.067 21.430 21.617 21.849 22.165 22.424 22.542 22.611 22.708 22.766 22.750 22.822 23.181 23.850 24.676 25.459 26.050 26.441
```

λ and the Sommerfeld coefficient take the density of states at 0.15 eV, 0.834 per eV and atom.

### The main supercell, of 42 atoms

Its vectors are 4.42, 4.42 and 47.00 Å long. The potential's phonons, in THz, are:

```
0.43 0.43 0.43 0.49 0.49 0.80 0.85 0.85 0.96 0.96 1.02 1.27 1.28 1.36 1.37 1.55
1.56 1.56 1.70 1.71 1.75 1.97 1.97 2.09 2.13 2.14 2.34 2.47 2.48 2.50 2.62 2.66
2.81 2.82 2.86 3.05 3.14 3.17 3.18 3.31 3.31 3.39 3.41 3.43 3.50 3.52 3.57 3.69
3.79 3.80 4.02 4.05 4.07 4.11 4.13 4.19 4.24 4.24 4.27 4.30 4.31 4.33 4.39 4.44
4.45 4.49 4.50 4.52 4.54 4.63 4.67 4.70 4.71 4.72 4.75 4.76 4.76 4.79 4.87 4.89
4.94 5.01 5.06 5.07 5.17 5.26 5.27 5.33 5.36 5.43 5.44 5.53 5.59 5.59 5.72 5.73
5.74 5.82 5.88 5.94 5.94 5.96 6.08 6.12 6.17 6.17 6.22 6.35 6.36 6.41 6.48 6.49
6.60 6.61 6.62 6.71 6.72 6.80 6.82 6.96 6.97 7.11 7.34
```

| Group | Modes | From (THz) | To (THz) | Geometric mean (THz) | Share on Mo | Share on Re | Share on Ba |
| --- | --- | --- | --- | --- | --- | --- | --- |
| 1 | 11 | 0.43 | 1.02 | 0.66 | 0.29 | 0.14 | 0.58 |
| 2 | 15 | 1.27 | 2.14 | 1.67 | 0.27 | 0.15 | 0.59 |
| 3 | 21 | 2.34 | 3.57 | 3.00 | 0.53 | 0.36 | 0.11 |
| 4 | 38 | 3.69 | 5.17 | 4.47 | 0.87 | 0.13 | 0.00 |
| 5 | 38 | 5.26 | 7.34 | 6.12 | 0.97 | 0.03 | 0.00 |

At rest, on a 6×6×1 mesh of 18 distinct wave vectors, VASP gave the lines below. Each batch of displaced runs had its own run at rest, so n and P can differ in their last digits from those shown.

```
       N       E                     dE             d eps       ncg     rms          rms(c)
DAV:   1     0.100633288886E+05    0.10063E+05   -0.30396E+05 12450   0.192E+03
DAV:   2     0.341269121830E+03   -0.97221E+04   -0.95818E+04 15680   0.105E+03
DAV:   3    -0.142457852888E+04   -0.17658E+04   -0.17396E+04 19060   0.366E+02
DAV:   4    -0.162047676772E+04   -0.19590E+03   -0.17767E+03 22720   0.140E+02
DAV:   5    -0.165799740872E+04   -0.37521E+02   -0.32487E+02 21070   0.432E+01
DAV:   6    -0.166596895200E+04   -0.79715E+01   -0.72193E+01 22990   0.177E+01    0.171E+02
DAV:   7    -0.129239011203E+04    0.37358E+03   -0.56396E+01 16960   0.304E+01    0.146E+02
DAV:   8    -0.128697847344E+04    0.54116E+01   -0.38622E+01 19200   0.215E+01    0.111E+02
DAV:   9    -0.134635967805E+04   -0.59381E+02   -0.15053E+02 18310   0.460E+01    0.639E+01
DAV:  10    -0.128766977645E+04    0.58690E+02   -0.21942E+02 16865   0.415E+01    0.421E+01
DAV:  11    -0.129674848904E+04   -0.90787E+01   -0.42967E+01 18780   0.176E+01    0.275E+01
DAV:  12    -0.129056073690E+04    0.61878E+01   -0.73475E+00 19570   0.921E+00    0.267E+01
DAV:  13    -0.128688299307E+04    0.36777E+01   -0.14546E+01 21240   0.910E+00    0.255E+01
DAV:  14    -0.128511602542E+04    0.17670E+01   -0.16479E+01 18805   0.922E+00    0.237E+01
DAV:  15    -0.128506052068E+04    0.55505E-01   -0.56257E+00 19930   0.651E+00    0.158E+01
DAV:  16    -0.128231907941E+04    0.27414E+01   -0.11566E+01 18570   0.116E+01    0.191E+01
DAV:  17    -0.128223370224E+04    0.85377E-01   -0.29172E+00 20590   0.445E+00    0.136E+01
DAV:  18    -0.128228936810E+04   -0.55666E-01   -0.83148E-01 18760   0.314E+00    0.699E+00
DAV:  19    -0.128229611872E+04   -0.67506E-02   -0.24482E-01 17480   0.159E+00    0.589E+00
DAV:  20    -0.128224118281E+04    0.54936E-01   -0.32543E-01 20060   0.127E+00    0.524E+00
DAV:  21    -0.128220420738E+04    0.36975E-01   -0.11912E-01 19570   0.116E+00    0.450E+00
DAV:  22    -0.128218987162E+04    0.14336E-01   -0.63985E-02 20050   0.683E-01    0.426E+00
DAV:  23    -0.128218806995E+04    0.18017E-02   -0.48198E-02 20370   0.575E-01    0.300E+00
DAV:  24    -0.128217946728E+04    0.86027E-02   -0.55480E-02 18410   0.850E-01    0.274E+00
DAV:  25    -0.128218142700E+04   -0.19597E-02   -0.14872E-02 21780   0.350E-01    0.224E+00
DAV:  26    -0.128217986964E+04    0.15574E-02   -0.28626E-03 18870   0.228E-01    0.232E+00
DAV:  27    -0.128218009503E+04   -0.22539E-03   -0.16695E-02 19500   0.454E-01    0.162E+00
DAV:  28    -0.128217989250E+04    0.20253E-03   -0.10840E-02 19020   0.348E-01    0.161E+00
DAV:  29    -0.128217920875E+04    0.68375E-03   -0.24125E-03 19440   0.178E-01    0.158E+00
DAV:  30    -0.128217713924E+04    0.20695E-02   -0.46308E-03 18450   0.180E-01    0.128E+00
DAV:  31    -0.128217698130E+04    0.15794E-03   -0.18482E-03 20590   0.119E-01    0.128E+00
DAV:  32    -0.128217675439E+04    0.22690E-03   -0.62461E-04 17090   0.967E-02    0.124E+00
DAV:  33    -0.128217667693E+04    0.77466E-04   -0.84154E-04 18090   0.866E-02    0.112E+00
DAV:  34    -0.128217637834E+04    0.29858E-03   -0.33732E-04 19260   0.662E-02    0.106E+00
DAV:  35    -0.128217631093E+04    0.67417E-04   -0.13669E-04 13320   0.329E-02    0.987E-01
DAV:  36    -0.128217635800E+04   -0.47076E-04   -0.35316E-04 16850   0.504E-02    0.881E-01
DAV:  37    -0.128217606575E+04    0.29225E-03   -0.51443E-04 18370   0.806E-02    0.773E-01
DAV:  38    -0.128217606460E+04    0.11542E-05   -0.22562E-04 17340   0.536E-02    0.689E-01
DAV:  39    -0.128217595302E+04    0.11158E-03   -0.18055E-04 14950   0.554E-02    0.567E-01
DAV:  40    -0.128217587536E+04    0.77659E-04   -0.14080E-04 14570   0.493E-02    0.494E-01
DAV:  41    -0.128217584433E+04    0.31032E-04   -0.50415E-05 10390   0.307E-02    0.456E-01
DAV:  42    -0.128217579562E+04    0.48707E-04   -0.84643E-05 12770   0.303E-02    0.418E-01
DAV:  43    -0.128217577624E+04    0.19384E-04   -0.22310E-05  8290   0.245E-02    0.366E-01
DAV:  44    -0.128217569528E+04    0.80953E-04   -0.23086E-04 19300   0.478E-02    0.297E-01
DAV:  45    -0.128217569998E+04   -0.46966E-05   -0.14682E-05  8010   0.191E-02
   1 F= -.12821757E+04 E0= -.12819668E+04  d E =-.417877E+00
 E-fermi :   9.0894
```

The root mean square force is 0.038 eV/Å. The levels within 0.45 eV of the Fermi level, measured from it, are:

```
(0.083, −0.417, 0): −0.279 0.021 0.073 0.205 0.247 0.269 0.368 0.426
(0.083, −0.25, 0): −0.419 −0.392 −0.308 −0.090 −0.029 0.044 0.059 0.115 0.187 0.237 0.251 0.327 0.395 0.417
(0.083, −0.083, 0): −0.430 −0.414 −0.305 −0.193 −0.109 −0.060 −0.036 0.010 0.128 0.183 0.232 0.298 0.345 0.369
(0.083, 0.083, 0): −0.430 −0.414 −0.305 −0.193 −0.109 −0.060 −0.036 0.010 0.128 0.183 0.232 0.298 0.345 0.369
(0.083, 0.25, 0): −0.419 −0.392 −0.308 −0.090 −0.029 0.044 0.059 0.115 0.187 0.237 0.251 0.327 0.395 0.417
(0.083, 0.417, 0): −0.279 0.021 0.073 0.205 0.247 0.269 0.368 0.426
(0.25, −0.417, 0): −0.424 −0.382 −0.360 −0.327 −0.268 −0.129 −0.061 0.031 0.040 0.076 0.105 0.127 0.135 0.155 0.194 0.245 0.286 0.298 0.316 0.358 0.386 0.414 0.446
(0.25, −0.25, 0): −0.371 −0.206 −0.168 −0.100 −0.044 −0.034 −0.025 0.053 0.085 0.139 0.187 0.226 0.258 0.301 0.387 0.439
(0.25, −0.083, 0): −0.421 −0.394 −0.308 −0.098 −0.023 0.041 0.060 0.118 0.188 0.228 0.254 0.332 0.396 0.417
(0.25, 0.083, 0): −0.421 −0.394 −0.308 −0.098 −0.023 0.041 0.060 0.118 0.188 0.228 0.254 0.332 0.396 0.417
(0.25, 0.25, 0): −0.371 −0.206 −0.168 −0.100 −0.044 −0.034 −0.025 0.053 0.085 0.139 0.187 0.226 0.258 0.301 0.387 0.439
(0.25, 0.417, 0): −0.424 −0.382 −0.360 −0.327 −0.268 −0.129 −0.061 0.031 0.040 0.076 0.105 0.127 0.135 0.155 0.194 0.245 0.286 0.298 0.316 0.358 0.386 0.414 0.446
(0.417, −0.417, 0): −0.422 −0.418 −0.362 −0.326 −0.305 −0.275 −0.205 −0.159 −0.068 −0.053 −0.042 0.032 0.036 0.042 0.053 0.110 0.167 0.178 0.217 0.236 0.265 0.356 0.388 0.411 0.428
(0.417, −0.25, 0): −0.419 −0.384 −0.361 −0.329 −0.268 −0.140 −0.078 0.032 0.035 0.059 0.100 0.122 0.137 0.151 0.193 0.246 0.275 0.283 0.309 0.349 0.393 0.416 0.450
(0.417, −0.083, 0): −0.278 0.019 0.072 0.192 0.246 0.261 0.357 0.427
(0.417, 0.083, 0): −0.278 0.019 0.072 0.192 0.246 0.261 0.357 0.427
(0.417, 0.25, 0): −0.419 −0.384 −0.361 −0.329 −0.268 −0.140 −0.078 0.032 0.035 0.059 0.100 0.122 0.137 0.151 0.193 0.246 0.275 0.283 0.309 0.349 0.393 0.416 0.450
(0.417, 0.417, 0): −0.422 −0.418 −0.362 −0.326 −0.305 −0.275 −0.205 −0.159 −0.068 −0.053 −0.042 0.032 0.036 0.042 0.053 0.110 0.167 0.178 0.217 0.236 0.265 0.356 0.388 0.411 0.428
```

With Gaussians of 0.15 eV this mesh has n = 17.9081 states per eV and spin, and its pairs of different states have the weight P = 332.3012 per eV².

As an example of the elements, these are the sizes in meV of pattern 1's ΔH among the levels nearest the Fermi level at (0.417, −0.417, 0), which lie at −0.053, −0.042, 0.032, 0.036, 0.042 and 0.053 eV:

```
Group 1
   0.70    0.22    0.38    0.58    0.30    0.45
   0.22    1.20    0.85    0.45    0.12    0.83
   0.38    0.85    0.51    1.11    1.19    0.25
   0.58    0.45    1.11    1.64    0.41    0.11
   0.30    0.12    1.19    0.41    1.83    0.30
   0.45    0.83    0.25    0.11    0.30    1.45
Group 2
   0.29    0.42    0.22    0.02    0.26    0.21
   0.42    0.11    2.77    0.70    0.78    0.51
   0.22    2.77    0.16    3.53    1.87    2.94
   0.02    0.70    3.53    0.07    3.16    0.63
   0.26    0.78    1.87    3.16    0.01    0.46
   0.21    0.51    2.94    0.63    0.46    0.92
Group 3
   3.18    0.80    2.39    6.54    2.48    5.59
   0.80    0.32    1.85    2.08    5.36    6.12
   2.39    1.85    0.82    2.51    2.26    3.89
   6.54    2.08    2.51    3.14    2.21    5.31
   2.48    5.36    2.26    2.21    4.09    5.86
   5.59    6.12    3.89    5.31    5.86    8.30
Group 4
  12.73   21.40    6.09    5.47    8.43    6.99
  21.40    3.05    7.42    6.20    6.60    5.82
   6.09    7.42    0.90    2.34    0.54    1.49
   5.47    6.20    2.34    9.72    5.34    9.90
   8.43    6.60    0.54    5.34    0.62    3.75
   6.99    5.82    1.49    9.90    3.75    0.84
Group 5
  15.22    4.09    8.30    4.38    2.00    6.76
   4.09    4.03    4.71    4.81    6.90    9.57
   8.30    4.71    2.91    2.70    2.95    2.56
   4.38    4.81    2.70    2.30    2.09    3.49
   2.00    6.90    2.95    2.09    1.32    2.46
   6.76    9.57    2.56    3.49    2.46    0.18
```

Pattern 1. VASP's last line for each group, forward and then reversed:

```
   1 F= -.12821741E+04 E0= -.12819654E+04  d E =-.417427E+00
   1 F= -.12821754E+04 E0= -.12819662E+04  d E =-.418418E+00
   1 F= -.12821713E+04 E0= -.12819622E+04  d E =-.418334E+00
   1 F= -.12821731E+04 E0= -.12819643E+04  d E =-.417664E+00
   1 F= -.12821173E+04 E0= -.12819075E+04  d E =-.419577E+00
   1 F= -.12821327E+04 E0= -.12819243E+04  d E =-.416890E+00
   1 F= -.12820940E+04 E0= -.12818859E+04  d E =-.416151E+00
   1 F= -.12820838E+04 E0= -.12818781E+04  d E =-.411368E+00
   1 F= -.12820518E+04 E0= -.12818414E+04  d E =-.420808E+00
   1 F= -.12820398E+04 E0= -.12818330E+04  d E =-.413529E+00
```

| Group | A² (meV) | DFT's work (meV) | S (meV²/eV²) | D (meV²) | Mean square (meV²) | Its λ |
| --- | --- | --- | --- | --- | --- | --- |
| 1 | 0.1414 | 1.17 | 227.517 | 1.119 | 0.685 | 0.0935 |
| 2 | 0.4314 | 7.66 | 715.970 | 0.927 | 2.155 | 0.0775 |
| 3 | 2.9382 | 101.05 | 7883.261 | 55.756 | 23.723 | 0.0878 |
| 4 | 3.3434 | 173.23 | 25311.691 | 43.591 | 76.171 | 0.2829 |
| 5 | 5.5712 | 259.14 | 18031.139 | 66.864 | 54.261 | 0.1375 |

Pattern 2. VASP's last line for each group, forward and then reversed:

```
   1 F= -.12821745E+04 E0= -.12819655E+04  d E =-.417910E+00
   1 F= -.12821753E+04 E0= -.12819662E+04  d E =-.418078E+00
   1 F= -.12821651E+04 E0= -.12819560E+04  d E =-.418063E+00
   1 F= -.12821642E+04 E0= -.12819552E+04  d E =-.418006E+00
   1 F= -.12821060E+04 E0= -.12818973E+04  d E =-.417312E+00
   1 F= -.12821255E+04 E0= -.12819161E+04  d E =-.418871E+00
   1 F= -.12820714E+04 E0= -.12818635E+04  d E =-.415880E+00
   1 F= -.12820727E+04 E0= -.12818646E+04  d E =-.416250E+00
   1 F= -.12820234E+04 E0= -.12818158E+04  d E =-.415304E+00
   1 F= -.12820195E+04 E0= -.12818105E+04  d E =-.417991E+00
```

| Group | A² (meV) | DFT's work (meV) | S (meV²/eV²) | D (meV²) | Mean square (meV²) | Its λ |
| --- | --- | --- | --- | --- | --- | --- |
| 1 | 0.1311 | 1.58 | 239.613 | 0.913 | 0.721 | 0.1062 |
| 2 | 1.3116 | 21.86 | 1754.034 | 1.094 | 5.280 | 0.0625 |
| 3 | 3.5092 | 119.46 | 9718.962 | 73.886 | 29.247 | 0.0906 |
| 4 | 3.6835 | 206.13 | 22913.399 | 42.761 | 68.954 | 0.2325 |
| 5 | 6.2907 | 306.67 | 21421.266 | 87.201 | 64.463 | 0.1446 |

Pattern 3. VASP's last line for each group, forward and then reversed:

```
   1 F= -.12821746E+04 E0= -.12819655E+04  d E =-.418092E+00
   1 F= -.12821755E+04 E0= -.12819666E+04  d E =-.417800E+00
   1 F= -.12821694E+04 E0= -.12819604E+04  d E =-.417960E+00
   1 F= -.12821699E+04 E0= -.12819608E+04  d E =-.418059E+00
   1 F= -.12821352E+04 E0= -.12819270E+04  d E =-.416345E+00
   1 F= -.12821351E+04 E0= -.12819256E+04  d E =-.419069E+00
   1 F= -.12820639E+04 E0= -.12818581E+04  d E =-.411721E+00
   1 F= -.12820526E+04 E0= -.12818435E+04  d E =-.418138E+00
   1 F= -.12820292E+04 E0= -.12818210E+04  d E =-.416324E+00
   1 F= -.12820546E+04 E0= -.12818452E+04  d E =-.418817E+00
```

| Group | A² (meV) | DFT's work (meV) | S (meV²/eV²) | D (meV²) | Mean square (meV²) | Its λ |
| --- | --- | --- | --- | --- | --- | --- |
| 1 | 0.1161 | 1.12 | 174.892 | 0.537 | 0.526 | 0.0876 |
| 2 | 0.7529 | 12.29 | 1145.192 | 0.672 | 3.446 | 0.0711 |
| 3 | 2.4828 | 81.99 | 5475.070 | 20.164 | 16.476 | 0.0721 |
| 4 | 4.3727 | 231.51 | 32525.418 | 58.321 | 97.879 | 0.2780 |
| 5 | 5.7790 | 266.62 | 22075.796 | 88.124 | 66.433 | 0.1622 |

Here N = 1 × 17.5062 = 17.5062 per eV, which is kept at every width. Averaged over the patterns:

| Group | r | Frequency times √r (THz) | λ at 0.05 eV | λ at 0.1 eV | λ at 0.15 eV | λ at 0.2 eV | λ at 0.3 eV |
| --- | --- | --- | --- | --- | --- | --- | --- |
| 1 | 0.906 | 0.63 | 0.0755 | 0.0849 | 0.0958 | 0.1001 | 0.1032 |
| 2 | 1.128 | 1.77 | 0.0629 | 0.0672 | 0.0704 | 0.0728 | 0.0719 |
| 3 | 1.610 | 3.81 | 0.0877 | 0.0832 | 0.0835 | 0.0850 | 0.0902 |
| 4 | 1.410 | 5.31 | 0.3303 | 0.2812 | 0.2644 | 0.2574 | 0.2537 |
| 5 | 1.240 | 6.82 | 0.1457 | 0.1459 | 0.1481 | 0.1479 | 0.1494 |
| Sum |  |  | 0.7021 | 0.6625 | 0.6622 | 0.6632 | 0.6683 |

### The coupling and the temperature

| Gaussians' width (eV) | States per eV and atom at the Fermi level | λ in 42 atoms, at a fixed density of states |
| --- | --- | --- |
| 0.05 | 0.8664 | 0.702 |
| 0.1 | 0.8395 | 0.663 |
| 0.15 | 0.8336 | 0.662 |
| 0.2 | 0.8298 | 0.663 |
| 0.3 | 0.8299 | 0.668 |

The main supercell's patterns give 0.679, 0.636 and 0.671 at 0.15 eV, and their mean is λ = 0.662. Each group's standard deviation over the patterns, as a share of its mean, is 0.10, 0.11, 0.12, 0.11 and 0.09. Times its part of λ and over √3, these give 0.0055, 0.0044, 0.0057, 0.0161 and 0.0074, which in quadrature are the sampling error. The other errors are the average's largest change over the widths at which its mesh keeps half its density of states, and the density of states' largest change with the width:

| Sampling | Difference from the smaller cell, its sampling included | Gaussians' width in the average | In the density of states | In quadrature |
| --- | --- | --- | --- | --- |
| 0.020 | not tested | 0.040 | 0.026 | 0.052 |

At 47.99 K for each THz the groups' frequencies are 30, 85, 183, 255 and 327 K. Weighted by their parts of λ, their logarithmic mean is ω_log = 169 K and their root mean square is ω₂ = 234 K.

Allen and Dynes's formula is Tc = f₁ f₂ (ω_log/1.2) exp[−1.04 (1 + λ)/(λ − μ* (1 + 0.62 λ))], with f₁ = [1 + (λ/(2.46 (1 + 3.8 μ*)))^(3/2)]^(1/3) and f₂ = 1 + (ω₂/ω_log − 1) λ²/(λ² + (1.82 (1 + 6.3 μ*) ω₂/ω_log)²). It is zero where the denominator isn't positive. For μ* = 0.1 the denominator is 0.521, f₁ = 1.028 and f₂ = 1.010. In K, at λ and at the two ends of its bar:

| Coulomb repulsion μ*, a setting | At λ = 0.66 | At λ = 0.61 | At λ = 0.71 |
| --- | --- | --- | --- |
| 0 | 11.1 | 9.6 | 12.5 |
| 0.1 | 5.3 | 4.2 | 6.4 |
| 0.13 | 3.9 | 3.0 | 4.9 |
| 0.16 | 2.8 | 2.0 | 3.6 |

The electrons' heat capacity is γT, with γ = (π²k²/3) × 0.8336 per eV and atom × (1 + λ) = 3.266 mJ/K² for a mole of atoms.

The density's relative error, 0.039, moves both factors, and λ's other errors come to 0.045, so γ's bar is 1.965 × √(0.045² + [0.039 × (1 + 2λ)]²) = 0.200 mJ/K².

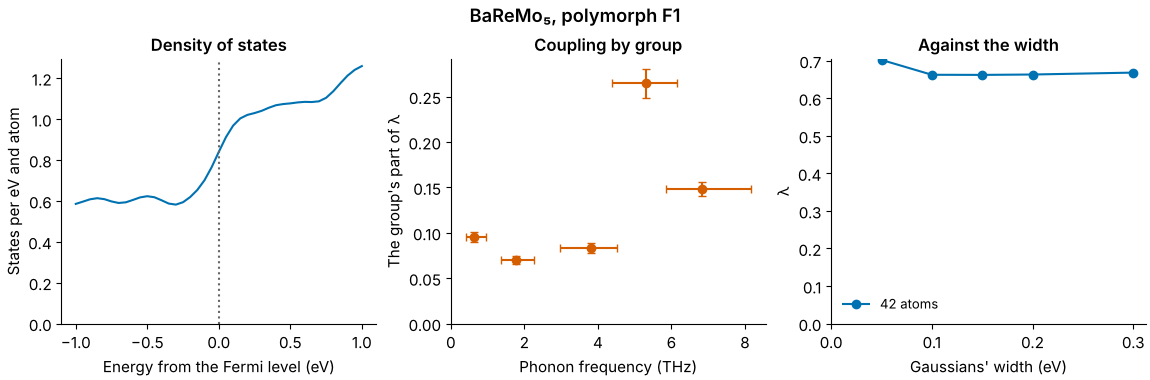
The density of states of both spins, with Gaussians of 0.1 eV (left). Each group of phonons' part of the coupling λ in the main supercell, with its range of frequencies and its sampling error (middle). The whole of λ against the width of the Gaussians that stand for the Fermi surface, at a fixed density of states (right).

### Limits

On this mesh pairs of different states have all the weight, so the states' own shifts add nothing to λ, which no bar covers.

The supercell is the primitive cell, so only the phonons at Γ are sampled, and no acoustic ones. No bar covers that, and it may be the largest error.

A supercell of 84 atoms wasn't run, so λ's change with the cell's size is untested.

The Coulomb repulsion μ* wasn't calculated, so the temperature is given for several settings, and always with the same mean phonon.

Every mode takes its group's mean correction to the stiffness, though the coupling itself softens the modes that couple most. Using the mean therefore tends to underestimate λ, which no bar covers.

The theory is isotropic and harmonic. Spin polarisation, spin fluctuations and spin–orbit coupling are left out, and no bar covers those or the functional's error.

Relaxed in PET-MAD the atoms moved by up to 0.22 Å, so its curvatures were taken at DFT's positions.

### Wall time and hardware

Phonons by finite displacements in PET-MAD, supercells of 84 and 42 atoms: 128 s of wall time on 16 virtual x86-64 CPUs (AMD EPYC), loading included
VASP, r²SCAN+rVV10, 42 atoms on 61 wave vectors: 5656 s of wall time on 60 virtual x86-64 CPUs
VASP, r²SCAN+rVV10, displaced supercell of 42 atoms on 18 wave vectors: a median of 698 s of wall time each over 30 runs, on 60 virtual x86-64 CPUs
